# Raman spectrum: Sr2HSN, polymorph S4

The nominal charges in Sr2HSN are Sr +2, H +1, S -2 and N -3.

## The Raman tensors

A vibration scatters light if it changes the polarisability. The modes are from r²SCAN+rVV10. Third-order perturbation theory in r²SCAN, in our DFT code, gives how a shift of each atom changes the cell's polarisability. It bounds its own error by the change between its k-meshes and by a sum rule.

It returned these slopes of the polarisability in Å², for a shift of each atom along each axis, and 0.502 Å² as the bound on any one's error. They were then made to sum to zero over the atoms, and averaged over the symmetry.

| Atom | Shift | xx | yy | zz | yz | xz | xy |
| --- | --- | --- | --- | --- | --- | --- | --- |
| H1 | x | 0.0000 | 0.0000 | 0.0000 | 0.0000 | 0.0687 | 0.3475 |
| H1 | y | 1.2625 | 0.0031 | 5.1142 | -0.7718 | 0.0000 | 0.0000 |
| H1 | z | -1.7529 | -2.6062 | -7.4938 | 3.7612 | 0.0000 | 0.0000 |
| H2 | x | 0.0000 | 0.0000 | 0.0000 | 0.0000 | 0.0687 | -0.3475 |
| H2 | y | -1.2625 | -0.0031 | -5.1142 | -0.7718 | 0.0000 | 0.0000 |
| H2 | z | -1.7529 | -2.6062 | -7.4938 | -3.7612 | 0.0000 | 0.0000 |
| N1 | x | 0.0000 | 0.0000 | 0.0000 | 0.0000 | -1.5774 | 0.1684 |
| N1 | y | -1.0553 | 0.6933 | -3.7637 | 0.1613 | 0.0000 | 0.0000 |
| N1 | z | -0.6615 | 0.3852 | 6.5037 | -5.3502 | 0.0000 | 0.0000 |
| N2 | x | 0.0000 | 0.0000 | 0.0000 | 0.0000 | -1.5774 | -0.1684 |
| N2 | y | 1.0553 | -0.6933 | 3.7637 | 0.1613 | 0.0000 | 0.0000 |
| N2 | z | -0.6615 | 0.3852 | 6.5037 | 5.3502 | 0.0000 | 0.0000 |
| S1 | x | 0.0000 | 0.0000 | 0.0000 | 0.0000 | -0.6626 | 0.0328 |
| S1 | y | 0.0905 | -0.3834 | 0.5403 | -0.9548 | 0.0000 | 0.0000 |
| S1 | z | 0.8385 | 0.8211 | 0.2720 | -0.3000 | 0.0000 | 0.0000 |
| S2 | x | 0.0000 | 0.0000 | 0.0000 | 0.0000 | -0.6626 | -0.0328 |
| S2 | y | -0.0905 | 0.3834 | -0.5403 | -0.9548 | 0.0000 | 0.0000 |
| S2 | z | 0.8385 | 0.8211 | 0.2720 | 0.3000 | 0.0000 | 0.0000 |
| Sr1 | x | 0.0000 | 0.0000 | 0.0000 | 0.0000 | 0.6000 | -0.1789 |
| Sr1 | y | -1.1513 | -1.5131 | 0.9743 | 1.4631 | 0.0000 | 0.0000 |
| Sr1 | z | -0.3870 | -0.0069 | -0.0856 | 0.5718 | 0.0000 | 0.0000 |
| Sr2 | x | 0.0000 | 0.0000 | 0.0000 | 0.0000 | 0.6000 | 0.1789 |
| Sr2 | y | 1.1513 | 1.5131 | -0.9743 | 1.4631 | 0.0000 | 0.0000 |
| Sr2 | z | -0.3870 | -0.0069 | -0.0856 | -0.5718 | 0.0000 | 0.0000 |
| Sr3 | x | 0.0000 | 0.0000 | 0.0000 | 0.0000 | 1.5713 | 1.0655 |
| Sr3 | y | 0.7328 | -0.5958 | -0.4223 | 0.1022 | 0.0000 | 0.0000 |
| Sr3 | z | 1.9629 | 1.4068 | 0.8036 | 0.9254 | 0.0000 | 0.0000 |
| Sr4 | x | 0.0000 | 0.0000 | 0.0000 | 0.0000 | 1.5713 | -1.0655 |
| Sr4 | y | -0.7328 | 0.5958 | 0.4223 | 0.1022 | 0.0000 | 0.0000 |
| Sr4 | z | 1.9629 | 1.4068 | 0.8036 | -0.9254 | 0.0000 | 0.0000 |

Summing over the atoms with a mode's eigenvector, over the roots of the masses, gives its Raman tensor, in Å²/√amu. A degenerate mode has one for each partner.

| cm⁻¹ | Symmetry | xx | yy | zz | yz | xz | xy |
| --- | --- | --- | --- | --- | --- | --- | --- |
| 70.9 | A1 | -0.032 | 0.204 | 0.011 | 0.000 | 0.000 | 0.000 |
| 82.5 | A2 | 0.000 | 0.000 | 0.000 | 0.000 | 0.000 | 0.033 |
| 99.9 | B1 | 0.000 | 0.000 | 0.000 | 0.000 | -0.043 | 0.000 |
| 105.7 | B2 | 0.000 | 0.000 | 0.000 | 0.033 | 0.000 | 0.000 |
| 110.8 | A2 | 0.000 | 0.000 | 0.000 | 0.000 | 0.000 | -0.144 |
| 121.5 | A1 | -0.039 | -0.161 | 0.055 | 0.000 | 0.000 | 0.000 |
| 152.2 | B2 | 0.000 | 0.000 | 0.000 | -0.167 | 0.000 | 0.000 |
| 159.6 | A1 | -0.136 | -0.126 | 0.190 | 0.000 | 0.000 | 0.000 |
| 171.9 | B2 | 0.000 | 0.000 | 0.000 | -0.269 | 0.000 | 0.000 |
| 185.2 | B1 | 0.000 | 0.000 | 0.000 | 0.000 | 0.286 | 0.000 |
| 192.8 | A2 | 0.000 | 0.000 | 0.000 | 0.000 | 0.000 | 0.023 |
| 196.8 | B2 | 0.000 | 0.000 | 0.000 | -0.366 | 0.000 | 0.000 |
| 197.6 | A1 | -0.068 | 0.175 | -0.183 | 0.000 | 0.000 | 0.000 |
| 219.5 | A1 | -0.280 | 0.001 | -0.170 | 0.000 | 0.000 | 0.000 |
| 223.8 | B2 | 0.000 | 0.000 | 0.000 | 0.321 | 0.000 | 0.000 |
| 244.7 | A2 | 0.000 | 0.000 | 0.000 | 0.000 | 0.000 | -0.168 |
| 249.4 | B1 | 0.000 | 0.000 | 0.000 | 0.000 | -0.579 | 0.000 |
| 290.9 | A1 | -0.999 | -0.311 | -0.738 | 0.000 | 0.000 | 0.000 |
| 317.6 | A1 | -0.452 | -0.232 | -0.907 | 0.000 | 0.000 | 0.000 |
| 317.7 | B2 | 0.000 | 0.000 | 0.000 | -0.191 | 0.000 | 0.000 |
| 355.9 | B2 | 0.000 | 0.000 | 0.000 | -0.845 | 0.000 | 0.000 |
| 551.4 | A2 | 0.000 | 0.000 | 0.000 | 0.000 | 0.000 | -0.469 |
| 572.3 | B1 | 0.000 | 0.000 | 0.000 | 0.000 | 0.194 | 0.000 |
| 626.6 | A1 | 0.390 | -1.702 | 2.036 | 0.000 | 0.000 | 0.000 |
| 637.6 | B2 | 0.000 | 0.000 | 0.000 | 1.110 | 0.000 | 0.000 |
| 3278.2 | A1 | 2.864 | 3.250 | 12.877 | 0.000 | 0.000 | 0.000 |
| 3278.6 | B2 | 0.000 | 0.000 | 0.000 | -5.582 | 0.000 | 0.000 |

## The lines of a powder

A powder sees only a tensor's mean a and its anisotropy γ, summed in squares over any partners. The activity, here for each primitive cell, is 45a² + 7γ², and the depolarisation ratio is 3γ²/(45a² + 4γ²), which is 0.75 unless the mode keeps the whole symmetry. For the strongest line, at 3278 cm⁻¹ (A1), a² = 40.0743 and γ² = 96.5564 Å⁴/amu, so 45a² + 7γ² = 2479.24. A line's area is the activity times (ν₀ − ν)⁴ (n + 1)/ν, where ν₀ is the laser's 18,797 cm⁻¹ and n is the mode's occupation, here 0.000 at 300 K. These modes include polar ones. Light that is sent straight back makes a wave along its own path, whose field mixes those modes and moves some of their scattering to other frequencies. So the waves were found for 300 directions, and each one's scattering was shared among the modes that it is made of, with a weight of 1/(1 + (Δ/15 cm⁻¹)⁴) for its distance Δ from each. That usually lowers a polar line's activity, and mixing can raise it. The depolarisation ratios are those of the plain tensors. For this line the activity that is seen becomes 2288.63. As the share of the light that is sent straight back, this line's is 123 × 10⁻⁹ per cm and steradian.

| cm⁻¹ | Symmetry | a² | γ² | Activity (Å⁴/amu) | Activity seen | Depolarisation | Area (strongest = 100) | Kinetic energy and motion |
| --- | --- | --- | --- | --- | --- | --- | --- | --- |
| 70.9 | A1 | 0.0037 | 0.0473 | 0.498 | 0.491 | 0.40 | 7.3 | Sr 84% |
| 82.5 | A2 | 0 | 0.0033 | 0.0228 | 0.0228 | 0.75 | 0.3 | Sr 87% |
| 99.9 | B1 | 0 | 0.0055 | 0.0386 | 0.0435 | 0.75 | 0.3 | Sr 99% |
| 105.7 | B2 | 0 | 0.0032 | 0.0227 | 0.0247 | 0.75 | 0.2 | Sr 84% |
| 110.8 | A2 | 0 | 0.0620 | 0.434 | 0.434 | 0.75 | 2.9 | Sr 95% |
| 121.5 | A1 | 0.0023 | 0.0353 | 0.352 | 0.353 | 0.43 | 2.0 | Sr 91% |
| 152.2 | B2 | 0 | 0.0837 | 0.586 | 0.569 | 0.75 | 2.2 | Sr 99% |
| 159.6 | A1 | 0.0006 | 0.103 | 0.749 | 0.787 | 0.71 | 2.7 | Sr 97% |
| 171.9 | B2 | 0 | 0.217 | 1.52 | 1.46 | 0.75 | 4.5 | Sr 92% |
| 185.2 | B1 | 0 | 0.246 | 1.72 | 1.83 | 0.75 | 5.0 | S 83%, Sr 16% |
| 192.8 | A2 | 0 | 0.0016 | 0.0112 | 0.0112 | 0.75 | 0.0 | S 86% |
| 196.8 | B2 | 0 | 0.402 | 2.81 | 1.35 | 0.75 | 3.3 | S 68%, Sr 21% |
| 197.6 | A1 | 0.0007 | 0.100 | 0.733 | 1.01 | 0.70 | 2.5 | S 70%, Sr 22% |
| 219.5 | A1 | 0.0225 | 0.0602 | 1.43 | 1.03 | 0.14 | 2.1 | S 70%, Sr 15% |
| 223.8 | B2 | 0 | 0.309 | 2.16 | 1.94 | 0.75 | 3.9 | S 79%, Sr 17% |
| 244.7 | A2 | 0 | 0.0845 | 0.592 | 0.592 | 0.75 | 1.0 | N 93%; shifts NH groups |
| 249.4 | B1 | 0 | 1.01 | 7.04 | 5.49 | 0.75 | 9.2 | N 89%; shifts NH groups |
| 290.9 | A1 | 0.466 | 0.361 | 23.5 | 8.37 | 0.05 | 11.1 | N 75%; shifts NH groups |
| 317.6 | A1 | 0.282 | 0.355 | 15.2 | 11.6 | 0.08 | 13.5 | N 73%; shifts NH groups |
| 317.7 | B2 | 0 | 0.109 | 0.762 | 2.72 | 0.75 | 3.2 | N 72%, S 20%; shifts NH groups |
| 355.9 | B2 | 0 | 2.14 | 15.0 | 14.5 | 0.75 | 14.3 | N 89%; shifts NH groups |
| 551.4 | A2 | 0 | 0.660 | 4.62 | 4.62 | 0.75 | 2.5 | H 95%; turns NH groups |
| 572.3 | B1 | 0 | 0.113 | 0.792 | 0.811 | 0.75 | 0.4 | H 96%; turns NH groups |
| 626.6 | A1 | 0.0582 | 10.5 | 76.3 | 76.3 | 0.71 | 34.5 | H 89%; turns NH groups |
| 637.6 | B2 | 0 | 3.69 | 25.9 | 25.6 | 0.75 | 11.3 | H 95%; turns NH groups |
| 3278.2 | A1 | 40.1 | 96.6 | 2479 | 2289 | 0.13 | 100.0 | H 93%; stretches N–H |
| 3278.6 | B2 | 0 | 93.5 | 654 | 846 | 0.75 | 37.0 | H 93%; stretches N–H |

The Raman tensors are static ones, which hold for a laser well below the crystal's electronic transitions. On its k-mesh, r²SCAN+rVV10 gives 2.85 eV for both the gap and the smallest direct gap. The r²SCAN run for the field gives a gap of 2.90 eV on its own mesh. HSE06 gives 3.53 eV, on the mesh of its run in a field. The laser's 2.33 eV is 0.52 eV below the smallest calculated gap, where the approach to resonance can already strengthen some lines more than others.

These gaps are only a guide to where absorption starts, since semilocal functionals tend to make gaps too small, a k-mesh can miss the band edges, and excitons are left out. The modes' frequencies and symmetries don't depend on the laser, but the strengths are those of scattering far from resonance, and a spectrum measured with this laser may have different ones.

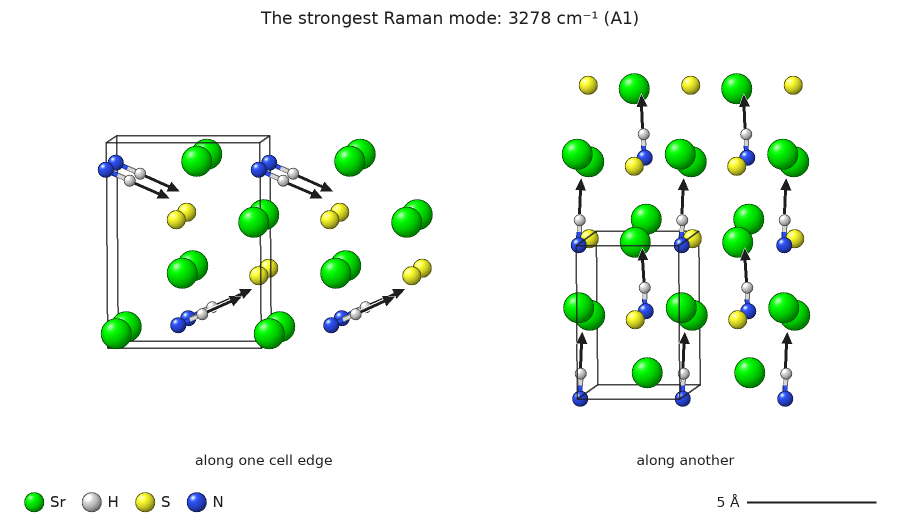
The strongest Raman mode of polymorph S4 of Sr2HSN, at 3278 cm⁻¹ (A1). Its kinetic energy and motion: H 93%; stretches N–H. The arrows give the atoms' displacements, much enlarged and seen along two edges of the cell. Those under 15% of the largest are left out.

With each line a Lorentzian of 6 cm⁻¹, an assumed width, the spectrum's peaks are as follows, in % of the tallest.

| cm⁻¹ | Height |
| --- | --- |
| 71 | 5.4 |
| 101 | 0.6 |
| 111 | 2.3 |
| 122 | 1.7 |
| 152 | 2.1 |
| 160 | 2.6 |
| 172 | 3.7 |
| 185 | 4.2 |
| 197 | 4.6 |
| 224 | 3.6 |
| 249 | 7.1 |
| 291 | 8.3 |
| 318 | 12.3 |
| 356 | 10.6 |
| 552 | 1.9 |
| 572 | 0.4 |
| 627 | 25.8 |
| 638 | 10.1 |
| 3278 | 100.0 |

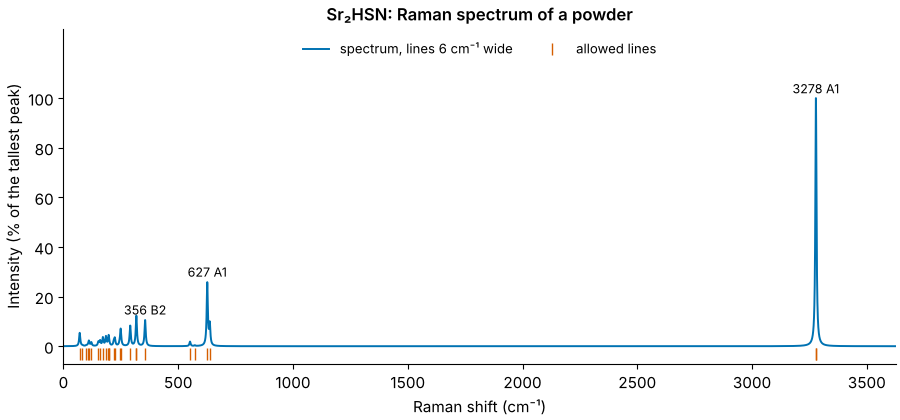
The Stokes Raman spectrum of a powder of polymorph S4 of Sr2HSN, for a laser at 532 nm and 300 K, with resonance left out, with an assumed width of 6 cm⁻¹. The ticks mark every real line that symmetry allows.

## Error bars

The program's bound of 0.502 Å² is 7% of the largest slope, 7.49 Å². An area goes as a slope's square, so the strongest lines' areas are within about 14%, and weak lines' less well.

The error bars are numerical, and rounded up. They leave out the functional's own error, which is usually the larger, and all effects of temperature.

```
Our DFT code, r²SCAN, the Raman tensors by third-order perturbation theory: 10 atoms (Pmn2_1 at rest), 6×4×3 k-points, 500 eV, 3.7 min on 16 CPU threads (Intel(R) Xeon(R) Processor @ 2.30GHz)
```

## Limits

The polarisability is the static one. Widths are assumed, and overtones and longitudinal lines are left out.
